# Isotope shifts of the vibrations: MgAlAt5, polymorph S5

The nominal charges in MgAlAt5 are Mg +2, Al +3 and At -1.

The modes are from r²SCAN+rVV10, in our DFT code.

Changing an isotope changes the masses and leaves the force constants alone, so the shifts show which atoms each line belongs to. The dynamical matrix was built again from the force constants that were calculated for the vibrations at Γ, with each of the elements below in turn given another mass, and modes were paired by the overlap of their eigenvectors. A star marks a pair whose squared overlap is under 0.7, where the new mass mixes neighbouring modes and the shift means little. The masses are physical constants.

| Element | Usual mass (amu) | Substituted mass (amu) |
| --- | --- | --- |
| Mg | 24.305 | 25.983 |

| cm⁻¹ | Symmetry | Mg's share (%), and shift with ²⁶Mg (cm⁻¹) |
| --- | --- | --- |
| 12.1 | Au | 3, -0.01 |
| 12.9 | Au | 3, -0.01 |
| 17.2 | Ag | 0, 0.00 |
| 18.0 | Ag | 0, 0.00 |
| 21.6 | Au | 0, 0.00 |
| 22.3 | Au | 0, 0.00 |
| 26.8 | Au | 3, -0.03 |
| 27.5 | Ag | 0, 0.00 |
| 28.7 | Ag | 0, 0.00 |
| 29.3 | Au | 0, 0.00 |
| 29.6 | Ag | 0, 0.00 |
| 30.2 | Au | 0, 0.00 |
| 32.5 | Ag | 0, 0.00 |
| 36.3 | Ag | 0, 0.00 |
| 37.1 | Ag | 0, 0.00 |
| 39.1 | Ag | 0, 0.00 |
| 40.1 | Au | 0, -0.01 |
| 40.9 | Au | 2, -0.02 |
| 41.5 | Ag | 4, -0.06 |
| 42.1 | Au | 4, -0.06 |
| 43.4 | Au | 0, -0.01 |
| 44.1 | Ag | 1, -0.02 |
| 46.2 | Au | 6, -0.10 |
| 46.5 | Ag | 0, 0.00 |
| 47.1 | Ag | 0, 0.00 |
| 47.5 | Au | 3, -0.06 |
| 48.1 | Ag | 0, 0.00 |
| 49.0 | Ag | 0, 0.00 |
| 49.1 | Au | 2, -0.04 |
| 50.5 | Au | 0, 0.00 |
| 52.2 | Au | 0, -0.01 |
| 53.2 | Ag | 0, -0.01 |
| 53.7 | Ag | 0, 0.00 |
| 55.0 | Au | 0, -0.01 |
| 55.3 | Ag | 1, -0.01 |
| 56.4 | Au | 2, -0.04 |
| 57.0 | Ag | 2, -0.03 |
| 57.6 | Ag | 0, 0.00 |
| 58.7 | Au | 1, -0.02 |
| 60.0 | Au | 0, 0.00 |
| 60.2 | Ag | 0, -0.01 |
| 60.8 | Ag | 0, 0.00 |
| 63.2 | Au | 6, -0.12 |
| 63.3 | Ag | 6, -0.12 |
| 63.8 | Au | 1, -0.02 |
| 63.9 | Ag | 1, -0.02 |
| 67.7 | Au | 5, -0.12 |
| 70.7 | Ag | 0, 0.00 |
| 71.5 | Au | 0, 0.00 |
| 74.8 | Ag | 0, 0.00 |
| 74.8 | Au | 0, 0.00 |
| 79.5 | Ag | 0, 0.00 |
| 80.3 | Ag | 0, 0.00 |
| 99.5 | Ag | 0, 0.00 |
| 101.1 | Au | 0, 0.00 |
| 103.7 | Ag | 0, 0.00 |
| 103.9 | Au | 0, 0.00 |
| 147.3 | Au | 93, -4.49 |
| 152.0 | Ag | 92, -4.60 |
| 154.6 | Au | 94, -4.77 |
| 158.3 | Au | 93, -4.85 |
| 160.6 | Au | 94, -4.96 |
| 161.0 | Au | 92, -4.85 |
| 185.9 | Ag | 95, -5.77 |
| 186.0 | Au | 94, -5.77 |
| 187.7 | Ag | 0, -0.01 |
| 187.8 | Au | 0, -0.02 |
| 204.1 | Au | 96, -6.44 |
| 204.2 | Ag | 96, -6.44 |
| 234.0 | Au | 95, -7.37 |
| 251.9 | Ag | 0, -0.01 |
| 256.6 | Au | 2, -0.12 |
| 258.2 | Au | 94, -7.94 |
| 265.1 | Ag | 0, 0.00 |
| 266.4 | Au | 0, -0.01 |
| 291.7 | Au | 1, -0.05 |
| 294.0 | Ag | 0, 0.00 |
| 367.9 | Ag | 0, 0.00 |
| 369.6 | Au | 0, 0.00 |
| 387.1 | Au | 0, -0.05 |
| 390.6 | Ag | 0, 0.00 |

For a small change of mass, or a mode that the element dominates, and unless the mode mixes with a near one of its own symmetry, a shift is close to ω[√(1 − s(1 − m/m′)) − 1], where m and m′ are the two masses and s is the element's share of the kinetic energy. That is exact for a diatomic molecule, and for any mode to first order in the change of mass. For the mode at 258 cm⁻¹ (Au) with ²⁶Mg that is 258.2 × [√(1 − 0.936 × 0.0646) − 1] = -7.92 cm⁻¹, against -7.94 from the whole matrix. The shifts are harmonic, and leave out the change of volume and the disorder of a mixture of isotopes.

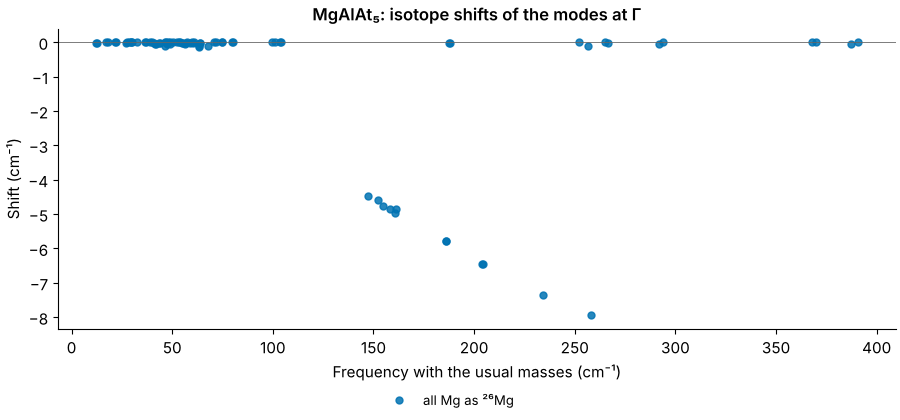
How far each real mode at Γ of polymorph S5 of MgAlAt5 moves when all atoms of one element are given another isotope's mass.
